# Valence photoemission: TbNd2Zr3, polymorph F1 (part 2 of 2)

Calculated with VASP (r²SCAN).

TbNd2Zr3 is treated as an alloy, with no charges.

## TbNd2Zr3, polymorph F1, ordering F1-204

The filled states of r²SCAN, per eV and atom, summed from VASP's projections with a Gaussian of standard deviation 0.15 eV, and the two spectra in barns per eV and atom, are below. Rows with next to no filled states are left out.

| Binding energy (eV) | Zr s | Zr p | Zr d | Nd s | Nd p | Nd d | Tb s | Tb p | Tb d | At 1.5 keV | At 6 keV |
| --- | --- | --- | --- | --- | --- | --- | --- | --- | --- | --- | --- |
| -0.4 | 0.000 | 0.000 | 0.002 | 0.000 | 0.000 | 0.001 | 0.000 | 0.000 | 0.001 | 33 | 0.753 |
| -0.2 | 0.000 | 0.003 | 0.025 | 0.000 | 0.002 | 0.016 | 0.000 | 0.001 | 0.007 | 117 | 2.66 |
| 0.0 | 0.002 | 0.013 | 0.117 | 0.001 | 0.008 | 0.072 | 0.000 | 0.005 | 0.033 | 269 | 6.1 |
| 0.2 | 0.004 | 0.027 | 0.217 | 0.002 | 0.015 | 0.137 | 0.001 | 0.008 | 0.061 | 436 | 9.77 |
| 0.4 | 0.005 | 0.037 | 0.292 | 0.003 | 0.016 | 0.163 | 0.002 | 0.009 | 0.070 | 547 | 12 |
| 0.6 | 0.006 | 0.042 | 0.333 | 0.004 | 0.012 | 0.153 | 0.002 | 0.008 | 0.063 | 587 | 12.6 |
| 0.8 | 0.007 | 0.041 | 0.343 | 0.006 | 0.010 | 0.136 | 0.002 | 0.006 | 0.057 | 588 | 12.5 |
| 1.0 | 0.008 | 0.039 | 0.352 | 0.010 | 0.010 | 0.131 | 0.003 | 0.006 | 0.059 | 577 | 12.5 |
| 1.2 | 0.009 | 0.035 | 0.328 | 0.015 | 0.011 | 0.120 | 0.004 | 0.006 | 0.055 | 553 | 12.6 |
| 1.4 | 0.012 | 0.032 | 0.299 | 0.017 | 0.011 | 0.104 | 0.006 | 0.006 | 0.049 | 515 | 12.3 |
| 1.6 | 0.015 | 0.026 | 0.259 | 0.018 | 0.009 | 0.089 | 0.009 | 0.006 | 0.040 | 471 | 11.8 |
| 1.8 | 0.021 | 0.023 | 0.255 | 0.018 | 0.008 | 0.072 | 0.010 | 0.005 | 0.031 | 433 | 11.2 |
| 2.0 | 0.031 | 0.023 | 0.274 | 0.014 | 0.007 | 0.046 | 0.012 | 0.004 | 0.023 | 403 | 10.6 |
| 2.2 | 0.042 | 0.023 | 0.283 | 0.010 | 0.006 | 0.029 | 0.014 | 0.004 | 0.018 | 367 | 10 |
| 2.4 | 0.046 | 0.020 | 0.214 | 0.008 | 0.005 | 0.018 | 0.013 | 0.003 | 0.012 | 316 | 9.24 |
| 2.6 | 0.051 | 0.018 | 0.157 | 0.008 | 0.004 | 0.010 | 0.012 | 0.003 | 0.007 | 265 | 8.44 |
| 2.8 | 0.057 | 0.016 | 0.142 | 0.007 | 0.003 | 0.006 | 0.010 | 0.002 | 0.005 | 220 | 7.58 |
| 3.0 | 0.051 | 0.014 | 0.093 | 0.005 | 0.003 | 0.003 | 0.008 | 0.002 | 0.003 | 171 | 6.43 |
| 3.2 | 0.037 | 0.011 | 0.036 | 0.005 | 0.002 | 0.002 | 0.007 | 0.001 | 0.001 | 122 | 5.18 |
| 3.4 | 0.033 | 0.010 | 0.015 | 0.004 | 0.002 | 0.001 | 0.006 | 0.001 | 0.001 | 87.9 | 4.2 |
| 3.6 | 0.030 | 0.008 | 0.009 | 0.004 | 0.001 | 0.001 | 0.005 | 0.001 | 0.001 | 66.6 | 3.45 |
| 3.8 | 0.022 | 0.005 | 0.005 | 0.003 | 0.001 | 0.000 | 0.004 | 0.001 | 0.000 | 51.5 | 2.79 |
| 4.0 | 0.019 | 0.004 | 0.003 | 0.002 | 0.000 | 0.000 | 0.003 | 0.000 | 0.000 | 42.1 | 2.36 |
| 4.2 | 0.025 | 0.005 | 0.002 | 0.002 | 0.000 | 0.000 | 0.003 | 0.000 | 0.000 | 36.7 | 2.09 |
| 4.4 | 0.019 | 0.003 | 0.001 | 0.001 | 0.000 | 0.000 | 0.002 | 0.000 | 0.000 | 30.2 | 1.74 |
| 4.6 | 0.013 | 0.002 | 0.001 | 0.001 | 0.000 | 0.000 | 0.001 | 0.000 | 0.000 | 23.9 | 1.4 |
| 4.8 | 0.016 | 0.002 | 0.000 | 0.000 | 0.000 | 0.000 | 0.001 | 0.000 | 0.000 | 19.9 | 1.19 |
| 5.0 | 0.013 | 0.001 | 0.000 | 0.000 | 0.000 | 0.000 | 0.001 | 0.000 | 0.000 | 16.1 | 0.968 |
| 5.2 | 0.008 | 0.001 | 0.000 | 0.000 | 0.000 | 0.000 | 0.000 | 0.000 | 0.000 | 12.1 | 0.738 |
| 5.4 | 0.010 | 0.000 | 0.000 | 0.000 | 0.000 | 0.000 | 0.000 | 0.000 | 0.000 | 9.06 | 0.56 |
| 5.6 | 0.005 | 0.000 | 0.000 | 0.000 | 0.000 | 0.000 | 0.000 | 0.000 | 0.000 | 5.76 | 0.359 |
| 5.8 | 0.001 | 0.000 | 0.000 | 0.000 | 0.000 | 0.000 | 0.000 | 0.000 | 0.000 | 2.51 | 0.157 |
| 19.0 | 0.000 | 0.000 | 0.000 | 0.000 | 0.018 | 0.000 | 0.000 | 0.000 | 0.000 | 362 | 19.3 |
| 19.2 | 0.000 | 0.000 | 0.000 | 0.000 | 0.366 | 0.000 | 0.000 | 0.000 | 0.000 | 1240 | 65.9 |
| 19.4 | 0.000 | 0.000 | 0.000 | 0.000 | 1.735 | 0.000 | 0.000 | 0.001 | 0.000 | 2540 | 135 |
| 19.6 | 0.000 | 0.000 | 0.000 | 0.000 | 2.532 | 0.000 | 0.000 | 0.002 | 0.000 | 3330 | 177 |
| 19.8 | 0.000 | 0.000 | 0.000 | 0.000 | 1.830 | 0.000 | 0.000 | 0.003 | 0.000 | 3080 | 164 |
| 20.0 | 0.000 | 0.000 | 0.000 | 0.000 | 1.337 | 0.000 | 0.000 | 0.002 | 0.000 | 2310 | 123 |
| 20.2 | 0.000 | 0.000 | 0.000 | 0.000 | 0.901 | 0.000 | 0.000 | 0.001 | 0.000 | 1470 | 78.2 |
| 20.4 | 0.000 | 0.000 | 0.000 | 0.000 | 0.262 | 0.000 | 0.000 | 0.000 | 0.000 | 706 | 37.6 |
| 20.6 | 0.000 | 0.000 | 0.000 | 0.000 | 0.020 | 0.000 | 0.000 | 0.000 | 0.000 | 225 | 12 |
| 22.8 | 0.000 | 0.000 | 0.000 | 0.000 | 0.000 | 0.000 | 0.000 | 0.008 | 0.000 | 205 | 11.9 |
| 23.0 | 0.000 | 0.000 | 0.000 | 0.000 | 0.000 | 0.000 | 0.000 | 0.175 | 0.000 | 731 | 42.6 |
| 23.2 | 0.000 | 0.002 | 0.000 | 0.000 | 0.001 | 0.000 | 0.000 | 0.912 | 0.000 | 1580 | 92.3 |
| 23.4 | 0.000 | 0.003 | 0.000 | 0.000 | 0.002 | 0.000 | 0.000 | 1.483 | 0.000 | 2200 | 128 |
| 23.6 | 0.000 | 0.001 | 0.000 | 0.000 | 0.002 | 0.000 | 0.000 | 1.276 | 0.000 | 2070 | 121 |
| 23.8 | 0.000 | 0.000 | 0.000 | 0.000 | 0.001 | 0.000 | 0.000 | 0.737 | 0.000 | 1360 | 79 |
| 24.0 | 0.000 | 0.000 | 0.000 | 0.000 | 0.000 | 0.000 | 0.000 | 0.112 | 0.000 | 580 | 33.8 |
| 24.2 | 0.000 | 0.000 | 0.000 | 0.000 | 0.000 | 0.000 | 0.000 | 0.003 | 0.000 | 150 | 8.76 |
| 26.8 | 0.000 | 0.002 | 0.000 | 0.000 | 0.000 | 0.000 | 0.000 | 0.000 | 0.000 | 238 | 7.88 |
| 27.0 | 0.000 | 0.089 | 0.000 | 0.000 | 0.000 | 0.000 | 0.000 | 0.000 | 0.000 | 1160 | 38.3 |
| 27.2 | 0.000 | 1.052 | 0.000 | 0.000 | 0.000 | 0.000 | 0.000 | 0.000 | 0.000 | 3320 | 110 |
| 27.4 | 0.000 | 3.231 | 0.000 | 0.000 | 0.000 | 0.000 | 0.000 | 0.000 | 0.000 | 5840 | 193 |
| 27.6 | 0.000 | 3.492 | 0.000 | 0.000 | 0.000 | 0.000 | 0.000 | 0.000 | 0.000 | 6830 | 226 |
| 27.8 | 0.000 | 2.526 | 0.000 | 0.000 | 0.000 | 0.000 | 0.000 | 0.001 | 0.000 | 6080 | 201 |
| 28.0 | 0.000 | 2.168 | 0.000 | 0.000 | 0.000 | 0.000 | 0.000 | 0.001 | 0.000 | 4660 | 154 |
| 28.2 | 0.000 | 1.315 | 0.000 | 0.000 | 0.000 | 0.000 | 0.000 | 0.000 | 0.000 | 2950 | 97.5 |
| 28.4 | 0.000 | 0.275 | 0.000 | 0.000 | 0.000 | 0.000 | 0.000 | 0.000 | 0.000 | 1320 | 43.8 |
| 28.6 | 0.000 | 0.014 | 0.000 | 0.000 | 0.000 | 0.000 | 0.000 | 0.000 | 0.000 | 376 | 12.4 |

The peaks at 1.5 keV are below. A peak's place in LAK is the energy that has the same share of the electrons above it.

| Phase | Binding energy (eV) | In LAK (eV) | Height (b/eV per atom) | Made of |
| --- | --- | --- | --- | --- |
| F1-204 | 0.7 ± <0.1 | 0.7 | 590 | Zr d 40%, Nd d 27%, Tb d 12%, Zr p 10% |
| F1-204 | 19.6 ± <0.1 | 19.6 | 3330 | Nd p 100% |
| F1-204 | 23.5 ± <0.1 | 23.5 | 2230 | Tb p 100% |
| F1-204 | 27.6 ± 0.3 | 27.9 | 6830 | Zr p 100% |

## Zr, a competing phase

In r²SCAN, on a 13×13×7 mesh, the Fermi level is at 8.9376 eV. The settings and the last cycles are below, and then, as a sample of VASP's projections, those of the highest filled band at the first k-point. The atoms are 2 Zr, in that order.

```
ENCUT = 500
ISMEAR = 0
SIGMA = 0.1
METAGGA = R2SCAN
LORBIT = 1
RWIGS = 1.45

       N       E                     dE             d eps       ncg     rms          rms(c)
DAV:   8    -0.490590098644E+02   -0.75663E-05   -0.76898E-08  2092   0.339E-03    0.320E-04
DAV:   9    -0.490590099824E+02   -0.11804E-06   -0.26680E-08  2008   0.219E-03
   1 F= -.49059010E+02 E0= -.49053971E+02  d E =-.100781E-01

band    10 # energy    5.72408185 # occ.  2.00000000
ion      s     py     pz     px    dxy    dyz    dz2    dxz  x2-y2  fy3x2   fxyz   fyz2    fz3   fxz2   fzx2    fx3    tot
    1  0.054  0.000  0.000  0.000  0.000  0.000  0.203  0.000  0.000  0.001  0.000  0.000  0.000  0.000  0.000  0.000  0.258
    2  0.054  0.000  0.000  0.000  0.000  0.000  0.203  0.000  0.000  0.001  0.000  0.000  0.000  0.000  0.000  0.000  0.258
tot    0.108  0.000  0.000  0.000  0.000  0.000  0.406  0.000  0.000  0.001  0.000  0.000  0.000  0.000  0.000  0.000  0.516
```

In LAK, on a 13×13×7 mesh, the Fermi level is at 9.1864 eV. The settings and the last cycles are below, and then, as a sample of VASP's projections, those of the highest filled band at the first k-point. The atoms are 2 Zr, in that order.

```
ENCUT = 500
ISMEAR = 0
SIGMA = 0.1
METAGGA = LAK
LORBIT = 1
RWIGS = 1.45

       N       E                     dE             d eps       ncg     rms          rms(c)
DAV:   8     0.278601502518E+02   -0.23031E-05   -0.15655E-06  2200   0.117E-02    0.885E-04
DAV:   9     0.278601499326E+02   -0.31919E-06   -0.46444E-07  2084   0.872E-03
   1 F= 0.27860150E+02 E0= 0.27864353E+02  d E =-.840643E-02

band    10 # energy    5.96712586 # occ.  2.00000000
ion      s     py     pz     px    dxy    dyz    dz2    dxz  x2-y2  fy3x2   fxyz   fyz2    fz3   fxz2   fzx2    fx3    tot
    1  0.051  0.000  0.000  0.000  0.000  0.000  0.205  0.000  0.000  0.001  0.000  0.000  0.000  0.000  0.000  0.000  0.256
    2  0.051  0.000  0.000  0.000  0.000  0.000  0.205  0.000  0.000  0.001  0.000  0.000  0.000  0.000  0.000  0.000  0.256
tot    0.101  0.000  0.000  0.000  0.000  0.000  0.410  0.000  0.000  0.002  0.000  0.000  0.000  0.000  0.000  0.000  0.513
```

The filled states of r²SCAN, per eV and atom, summed from VASP's projections with a Gaussian of standard deviation 0.15 eV, and the two spectra in barns per eV and atom, are below. Rows with next to no filled states are left out.

| Binding energy (eV) | Zr s | Zr p | Zr d | Zr f | At 1.5 keV | At 6 keV |
| --- | --- | --- | --- | --- | --- | --- |
| -0.4 | 0.000 | 0.001 | 0.005 | 0.000 | 23.3 | 0.334 |
| -0.2 | 0.001 | 0.007 | 0.052 | 0.001 | 70.6 | 1.01 |
| 0.0 | 0.002 | 0.022 | 0.159 | 0.003 | 147 | 2.1 |
| 0.2 | 0.003 | 0.031 | 0.241 | 0.004 | 246 | 3.51 |
| 0.4 | 0.005 | 0.045 | 0.378 | 0.007 | 382 | 5.5 |
| 0.6 | 0.011 | 0.081 | 0.625 | 0.010 | 539 | 7.88 |
| 0.8 | 0.016 | 0.105 | 0.761 | 0.011 | 644 | 9.48 |
| 1.0 | 0.017 | 0.092 | 0.747 | 0.010 | 647 | 9.49 |
| 1.2 | 0.014 | 0.072 | 0.634 | 0.007 | 582 | 8.5 |
| 1.4 | 0.015 | 0.059 | 0.529 | 0.005 | 512 | 7.61 |
| 1.6 | 0.022 | 0.056 | 0.494 | 0.004 | 474 | 7.4 |
| 1.8 | 0.032 | 0.054 | 0.475 | 0.004 | 471 | 7.78 |
| 2.0 | 0.044 | 0.050 | 0.511 | 0.004 | 491 | 8.5 |
| 2.2 | 0.061 | 0.047 | 0.578 | 0.004 | 504 | 9.29 |
| 2.4 | 0.075 | 0.042 | 0.490 | 0.003 | 484 | 9.87 |
| 2.6 | 0.095 | 0.041 | 0.392 | 0.002 | 441 | 10.2 |
| 2.8 | 0.107 | 0.038 | 0.336 | 0.002 | 391 | 10.1 |
| 3.0 | 0.100 | 0.029 | 0.255 | 0.001 | 332 | 9.57 |
| 3.2 | 0.108 | 0.030 | 0.185 | 0.001 | 263 | 8.51 |
| 3.4 | 0.079 | 0.024 | 0.075 | 0.000 | 185 | 6.84 |
| 3.6 | 0.055 | 0.016 | 0.026 | 0.000 | 123 | 5.21 |
| 3.8 | 0.052 | 0.014 | 0.017 | 0.000 | 91.4 | 4.29 |
| 4.0 | 0.050 | 0.012 | 0.010 | 0.000 | 76.9 | 3.84 |
| 4.2 | 0.048 | 0.011 | 0.007 | 0.000 | 65.5 | 3.41 |
| 4.4 | 0.035 | 0.007 | 0.004 | 0.000 | 54.2 | 2.91 |
| 4.6 | 0.034 | 0.006 | 0.002 | 0.000 | 46.9 | 2.59 |
| 4.8 | 0.038 | 0.006 | 0.002 | 0.000 | 41.5 | 2.34 |
| 5.0 | 0.025 | 0.003 | 0.001 | 0.000 | 34.8 | 2.01 |
| 5.2 | 0.026 | 0.002 | 0.000 | 0.000 | 29 | 1.71 |
| 5.4 | 0.022 | 0.002 | 0.000 | 0.000 | 23.8 | 1.43 |
| 5.6 | 0.016 | 0.001 | 0.000 | 0.000 | 17.8 | 1.08 |
| 5.8 | 0.012 | 0.000 | 0.000 | 0.000 | 11.6 | 0.715 |
| 6.0 | 0.004 | 0.000 | 0.000 | 0.000 | 5.98 | 0.372 |
| 6.2 | 0.001 | 0.000 | 0.000 | 0.000 | 2.14 | 0.134 |
| 27.0 | 0.000 | 0.016 | 0.000 | 0.000 | 896 | 29.6 |
| 27.2 | 0.000 | 0.498 | 0.000 | 0.000 | 3630 | 120 |
| 27.4 | 0.000 | 3.684 | 0.000 | 0.000 | 8720 | 288 |
| 27.6 | 0.000 | 7.524 | 0.001 | 0.000 | 13000 | 431 |
| 27.8 | 0.001 | 6.180 | 0.002 | 0.000 | 13300 | 441 |
| 28.0 | 0.001 | 4.399 | 0.001 | 0.000 | 11000 | 363 |
| 28.2 | 0.001 | 3.976 | 0.001 | 0.000 | 8040 | 266 |
| 28.4 | 0.000 | 1.824 | 0.000 | 0.000 | 4690 | 155 |
| 28.6 | 0.000 | 0.237 | 0.000 | 0.000 | 1840 | 61 |
| 28.8 | 0.000 | 0.008 | 0.000 | 0.000 | 442 | 14.6 |

The peaks at 1.5 keV are below. A peak's place in LAK is the energy that has the same share of the electrons above it.

| Phase | Binding energy (eV) | In LAK (eV) | Height (b/eV per atom) | Made of |
| --- | --- | --- | --- | --- |
| Zr | 0.9 ± 0.1 | 1.0 | 658 | Zr d 77%, Zr p 21% |
| Zr | 27.7 ± 0.3 | 28.0 | 13700 | Zr p 100% |

## Nd, a competing phase

In r²SCAN, on a 12×12×3 mesh, the Fermi level is at 3.5177 eV. The settings and the last cycles are below, and then, as a sample of VASP's projections, those of the highest filled band at the first k-point. The atoms are 4 Nd, in that order.

```
ENCUT = 500
ISMEAR = 0
SIGMA = 0.1
METAGGA = R2SCAN
LORBIT = 1
RWIGS = 1.45

       N       E                     dE             d eps       ncg     rms          rms(c)
DAV:   7    -0.117661995615E+03   -0.72204E-05   -0.10150E-05  2424   0.185E-02    0.417E-03
DAV:   8    -0.117661996238E+03   -0.62281E-06   -0.12089E-06  1752   0.674E-03
   1 F= -.11766200E+03 E0= -.11765129E+03  d E =-.214026E-01

band    20 # energy    1.50110127 # occ.  2.00000000
ion      s     py     pz     px    dxy    dyz    dz2    dxz  x2-y2    tot
    1  0.013  0.000  0.000  0.000  0.000  0.000  0.067  0.000  0.000  0.079
    2  0.013  0.000  0.000  0.000  0.000  0.000  0.067  0.000  0.000  0.079
    3  0.013  0.000  0.000  0.000  0.000  0.000  0.065  0.000  0.000  0.078
    4  0.013  0.000  0.000  0.000  0.000  0.000  0.065  0.000  0.000  0.078
tot    0.053  0.000  0.000  0.000  0.000  0.000  0.263  0.000  0.000  0.316
```

In LAK, on a 12×12×3 mesh, the Fermi level is at 3.7794 eV. The settings and the last cycles are below, and then, as a sample of VASP's projections, those of the highest filled band at the first k-point. The atoms are 4 Nd, in that order.

```
ENCUT = 500
ISMEAR = 0
SIGMA = 0.1
METAGGA = LAK
LORBIT = 1
RWIGS = 1.45

       N       E                     dE             d eps       ncg     rms          rms(c)
DAV:  12     0.170542932492E+03    0.24446E-04   -0.34164E-05  2760   0.239E-02    0.103E-02
DAV:  13     0.170542933485E+03    0.99336E-06   -0.14060E-05  2680   0.149E-02
   1 F= 0.17054293E+03 E0= 0.17055383E+03  d E =-.218020E-01

band    20 # energy    1.80367984 # occ.  2.00000000
ion      s     py     pz     px    dxy    dyz    dz2    dxz  x2-y2    tot
    1  0.012  0.000  0.000  0.000  0.000  0.000  0.067  0.000  0.000  0.079
    2  0.012  0.000  0.000  0.000  0.000  0.000  0.067  0.000  0.000  0.079
    3  0.013  0.000  0.000  0.000  0.000  0.000  0.066  0.000  0.000  0.078
    4  0.013  0.000  0.000  0.000  0.000  0.000  0.066  0.000  0.000  0.078
tot    0.050  0.000  0.000  0.000  0.000  0.000  0.265  0.000  0.000  0.315
```

The filled states of r²SCAN, per eV and atom, summed from VASP's projections with a Gaussian of standard deviation 0.15 eV, and the two spectra in barns per eV and atom, are below. Rows with next to no filled states are left out.

| Binding energy (eV) | Nd s | Nd p | Nd d | At 1.5 keV | At 6 keV |
| --- | --- | --- | --- | --- | --- |
| -0.4 | 0.000 | 0.000 | 0.003 | 36.4 | 1.01 |
| -0.2 | 0.001 | 0.005 | 0.043 | 131 | 3.63 |
| 0.0 | 0.003 | 0.023 | 0.203 | 307 | 8.49 |
| 0.2 | 0.007 | 0.046 | 0.406 | 493 | 13.6 |
| 0.4 | 0.010 | 0.050 | 0.468 | 596 | 16.4 |
| 0.6 | 0.013 | 0.039 | 0.435 | 617 | 17 |
| 0.8 | 0.020 | 0.035 | 0.439 | 626 | 17.6 |
| 1.0 | 0.035 | 0.040 | 0.486 | 628 | 18.3 |
| 1.2 | 0.040 | 0.034 | 0.392 | 589 | 18.1 |
| 1.4 | 0.049 | 0.031 | 0.322 | 535 | 17.5 |
| 1.6 | 0.061 | 0.033 | 0.304 | 479 | 16.6 |
| 1.8 | 0.057 | 0.025 | 0.231 | 395 | 14.5 |
| 2.0 | 0.050 | 0.019 | 0.138 | 284 | 11.3 |
| 2.2 | 0.039 | 0.016 | 0.047 | 178 | 7.99 |
| 2.4 | 0.023 | 0.010 | 0.012 | 104 | 5.33 |
| 2.6 | 0.020 | 0.007 | 0.005 | 67.6 | 3.89 |
| 2.8 | 0.023 | 0.007 | 0.003 | 52.8 | 3.23 |
| 3.0 | 0.015 | 0.004 | 0.001 | 41.8 | 2.64 |
| 3.2 | 0.014 | 0.003 | 0.001 | 32.8 | 2.11 |
| 3.4 | 0.013 | 0.002 | 0.000 | 25.7 | 1.69 |
| 3.6 | 0.009 | 0.001 | 0.000 | 19.1 | 1.28 |
| 3.8 | 0.007 | 0.001 | 0.000 | 12.8 | 0.871 |
| 4.0 | 0.004 | 0.000 | 0.000 | 7.15 | 0.491 |
| 4.2 | 0.001 | 0.000 | 0.000 | 2.91 | 0.201 |
| 18.8 | 0.000 | 0.002 | 0.000 | 255 | 13.6 |
| 19.0 | 0.000 | 0.113 | 0.000 | 1320 | 70.4 |
| 19.2 | 0.000 | 1.531 | 0.000 | 4030 | 215 |
| 19.4 | 0.000 | 5.481 | 0.000 | 7510 | 400 |
| 19.6 | 0.000 | 6.701 | 0.001 | 9100 | 485 |
| 19.8 | 0.001 | 4.519 | 0.001 | 8170 | 435 |
| 20.0 | 0.001 | 3.621 | 0.001 | 6570 | 350 |
| 20.2 | 0.001 | 3.502 | 0.000 | 4920 | 262 |
| 20.4 | 0.000 | 1.405 | 0.000 | 2850 | 152 |
| 20.6 | 0.000 | 0.158 | 0.000 | 1070 | 57.2 |
| 20.8 | 0.000 | 0.004 | 0.000 | 243 | 13 |

The peaks at 1.5 keV are below. A peak's place in LAK is the energy that has the same share of the electrons above it.

| Phase | Binding energy (eV) | In LAK (eV) | Height (b/eV per atom) | Made of |
| --- | --- | --- | --- | --- |
| Nd | 0.9 ± <0.1 | 0.9 | 631 | Nd d 77%, Nd p 16% |
| Nd | 19.6 ± <0.1 | 19.6 | 9100 | Nd p 100% |

## Tb, a competing phase

In r²SCAN, on a 12×12×7 mesh, the Fermi level is at 3.1332 eV. The settings and the last cycles are below, and then, as a sample of VASP's projections, those of the highest filled band at the first k-point. The atoms are 2 Tb, in that order.

```
ENCUT = 500
ISMEAR = 0
SIGMA = 0.1
METAGGA = R2SCAN
LORBIT = 1
RWIGS = 1.45

       N       E                     dE             d eps       ncg     rms          rms(c)
DAV:   6    -0.624373228022E+02    0.17511E-04   -0.22990E-05  3016   0.292E-02    0.628E-03
DAV:   7    -0.624373223935E+02    0.40867E-06   -0.19353E-06  2224   0.103E-02
   1 F= -.62437322E+02 E0= -.62426352E+02  d E =-.219403E-01

band     8 # energy    1.02516694 # occ.  2.00000000
ion      s     py     pz     px    dxy    dyz    dz2    dxz  x2-y2    tot
    1  0.037  0.000  0.000  0.000  0.000  0.000  0.135  0.000  0.000  0.172
    2  0.037  0.000  0.000  0.000  0.000  0.000  0.135  0.000  0.000  0.172
tot    0.073  0.000  0.000  0.000  0.000  0.000  0.271  0.000  0.000  0.344
```

In LAK, on a 12×12×7 mesh, the Fermi level is at 3.3252 eV. The settings and the last cycles are below, and then, as a sample of VASP's projections, those of the highest filled band at the first k-point. The atoms are 2 Tb, in that order.

```
ENCUT = 500
ISMEAR = 0
SIGMA = 0.1
METAGGA = LAK
LORBIT = 1
RWIGS = 1.45

       N       E                     dE             d eps       ncg     rms          rms(c)
DAV:   6     0.101667480794E+03    0.48677E-05   -0.22356E-05  3072   0.360E-02    0.208E-02
DAV:   7     0.101667480535E+03   -0.25842E-06   -0.17501E-06  1984   0.854E-03
   1 F= 0.10166748E+03 E0= 0.10167793E+03  d E =-.209015E-01

band     8 # energy    1.21976778 # occ.  2.00000000
ion      s     py     pz     px    dxy    dyz    dz2    dxz  x2-y2    tot
    1  0.036  0.000  0.000  0.000  0.000  0.000  0.134  0.000  0.000  0.170
    2  0.036  0.000  0.000  0.000  0.000  0.000  0.134  0.000  0.000  0.170
tot    0.072  0.000  0.000  0.000  0.000  0.000  0.268  0.000  0.000  0.340
```

The filled states of r²SCAN, per eV and atom, summed from VASP's projections with a Gaussian of standard deviation 0.15 eV, and the two spectra in barns per eV and atom, are below. Rows with next to no filled states are left out.

| Binding energy (eV) | Tb s | Tb p | Tb d | At 1.5 keV | At 6 keV |
| --- | --- | --- | --- | --- | --- |
| -0.4 | 0.000 | 0.001 | 0.006 | 60.5 | 1.95 |
| -0.2 | 0.002 | 0.012 | 0.079 | 190 | 6.14 |
| 0.0 | 0.006 | 0.044 | 0.279 | 380 | 12.3 |
| 0.2 | 0.010 | 0.062 | 0.395 | 531 | 17.1 |
| 0.4 | 0.010 | 0.056 | 0.428 | 583 | 18.5 |
| 0.6 | 0.012 | 0.044 | 0.388 | 567 | 17.7 |
| 0.8 | 0.017 | 0.035 | 0.375 | 535 | 16.8 |
| 1.0 | 0.031 | 0.031 | 0.351 | 506 | 16.5 |
| 1.2 | 0.048 | 0.033 | 0.311 | 464 | 16.1 |
| 1.4 | 0.049 | 0.027 | 0.227 | 410 | 15.2 |
| 1.6 | 0.062 | 0.027 | 0.188 | 371 | 14.8 |
| 1.8 | 0.077 | 0.029 | 0.180 | 344 | 14.5 |
| 2.0 | 0.069 | 0.022 | 0.144 | 298 | 13.3 |
| 2.2 | 0.063 | 0.021 | 0.087 | 240 | 11.5 |
| 2.4 | 0.063 | 0.022 | 0.052 | 184 | 9.53 |
| 2.6 | 0.042 | 0.015 | 0.023 | 136 | 7.55 |
| 2.8 | 0.040 | 0.013 | 0.015 | 105 | 6.19 |
| 3.0 | 0.039 | 0.012 | 0.011 | 89.2 | 5.47 |
| 3.2 | 0.036 | 0.010 | 0.007 | 77.2 | 4.87 |
| 3.4 | 0.032 | 0.008 | 0.004 | 65.2 | 4.22 |
| 3.6 | 0.026 | 0.006 | 0.003 | 55 | 3.63 |
| 3.8 | 0.027 | 0.005 | 0.002 | 48.2 | 3.24 |
| 4.0 | 0.026 | 0.004 | 0.001 | 41.4 | 2.82 |
| 4.2 | 0.017 | 0.002 | 0.000 | 33.9 | 2.34 |
| 4.4 | 0.020 | 0.002 | 0.000 | 28.1 | 1.96 |
| 4.6 | 0.015 | 0.001 | 0.000 | 22.2 | 1.56 |
| 4.8 | 0.011 | 0.001 | 0.000 | 15.4 | 1.1 |
| 5.0 | 0.006 | 0.000 | 0.000 | 9.06 | 0.649 |
| 5.2 | 0.002 | 0.000 | 0.000 | 4 | 0.288 |
| 22.6 | 0.000 | 0.003 | 0.000 | 476 | 27.7 |
| 22.8 | 0.000 | 0.203 | 0.000 | 2340 | 136 |
| 23.0 | 0.000 | 2.627 | 0.000 | 6680 | 389 |
| 23.2 | 0.000 | 8.051 | 0.000 | 11500 | 672 |
| 23.4 | 0.000 | 8.154 | 0.000 | 12900 | 754 |
| 23.6 | 0.001 | 5.730 | 0.000 | 10300 | 601 |
| 23.8 | 0.000 | 3.023 | 0.000 | 6080 | 354 |
| 24.0 | 0.000 | 0.518 | 0.000 | 2500 | 146 |
| 24.2 | 0.000 | 0.020 | 0.000 | 653 | 38 |

The peaks at 1.5 keV are below. A peak's place in LAK is the energy that has the same share of the electrons above it.

| Phase | Binding energy (eV) | In LAK (eV) | Height (b/eV per atom) | Made of |
| --- | --- | --- | --- | --- |
| Tb | 0.4 ± <0.1 | 0.4 | 583 | Tb d 77%, Tb p 20% |
| Tb | 23.4 ± <0.1 | 23.4 | 12900 | Tb p 100% |

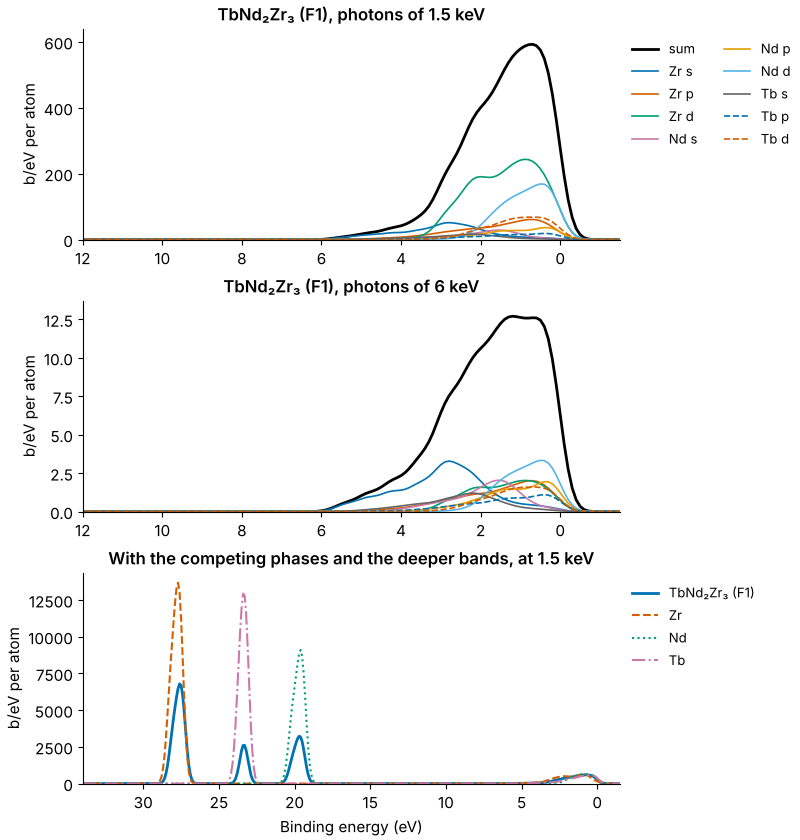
The valence photoemission of TbNd2Zr3 (F1) in r²SCAN without spin–orbit coupling, by orbital at two photon energies, and beside its competing phases. Each crystal's energies are counted from its own valence top, or Fermi level if it has no gap, and lines are drawn 0.6 eV wide. The first two panels are scaled to the upper band, so a deeper peak may run off them.

## Wall times

Each is the whole time from the start to the converged result. Like runs can differ several times over from one machine to another.

```
VASP, r²SCAN, valence states, TbNd2Zr3 (F1-1), 24 atoms, 500 eV, 7×7×2 k-points: 54.0 min on 16 virtual CPU cores (Intel(R) Xeon(R) Processor)
VASP, LAK, valence states, TbNd2Zr3 (F1-1), 24 atoms, 500 eV, 7×7×2 k-points: 57.6 min on 16 virtual CPU cores (AMD EPYC)
VASP, r²SCAN, valence states, TbNd2Zr3 (F1-204), 48 atoms, 500 eV, 5×5×2 k-points: 167.8 min on 16 virtual CPU cores (AMD EPYC)
VASP, LAK, valence states, TbNd2Zr3 (F1-204), 48 atoms, 500 eV, 5×5×2 k-points: 175.9 min on 16 virtual CPU cores (Intel(R) Xeon(R) Processor)
VASP, r²SCAN, valence states, Zr, 2 atoms, 500 eV, 13×13×7 k-points: 1.2 min on 16 virtual CPU cores (Intel(R) Xeon(R) Processor @ 2.80GHz)
VASP, LAK, valence states, Zr, 2 atoms, 500 eV, 13×13×7 k-points: 0.33 min on 16 virtual CPU cores (AMD EPYC)
VASP, r²SCAN, valence states, Nd, 4 atoms, 500 eV, 12×12×3 k-points: 0.60 min on 16 virtual CPU cores (AMD EPYC)
VASP, LAK, valence states, Nd, 4 atoms, 500 eV, 12×12×3 k-points: 0.50 min on 16 virtual CPU cores (AMD EPYC)
VASP, r²SCAN, valence states, Tb, 2 atoms, 500 eV, 12×12×7 k-points: 0.18 min on 16 virtual CPU cores (AMD EPYC)
VASP, LAK, valence states, Tb, 2 atoms, 500 eV, 12×12×7 k-points: 0.27 min on 16 virtual CPU cores (AMD EPYC)
```
